# The vibrations of K5Mn5Se3Br9

The nominal charges in K5Mn5Se3Br9 are K +1, Mn +2, Se -2 and Br -1. These are the harmonic vibrations of its low states, in a learned interatomic potential.

## S1, at 0.0 meV/atom

Harmonic phonons, in a supercell of 66 atoms: the mean frequency is 3.40 THz and the highest 7.52 THz.
At Γ, in THz: 0.00 0.00 0.00 0.80 0.98 1.07 1.19 1.30 1.30 1.39 1.44 1.46 1.58 1.61 1.72 1.74 1.88 1.92 1.93 2.02 2.10 2.15 2.20 2.33 2.41 2.48 2.51 2.69 2.77 2.89 2.93 2.98 3.00 3.17 3.19 3.27 3.29 3.38 3.39 3.52 3.61 3.67 3.75 3.84 3.93 4.01 4.05 4.09 4.17 4.29 4.43 4.52 4.68 4.77 5.09 5.31 5.57 5.73 6.22 6.32 6.44 6.48 7.06 7.18 7.35 7.52
At the few wave vectors tested for instability, no mode lies below 0.3i THz.
The zero-point energy is 21.1 meV/atom. The vibrational free energy is -56.7 meV/atom at 300 K and -429.0 at 900 K, with entropies of 5.29 and 8.54 k per atom.

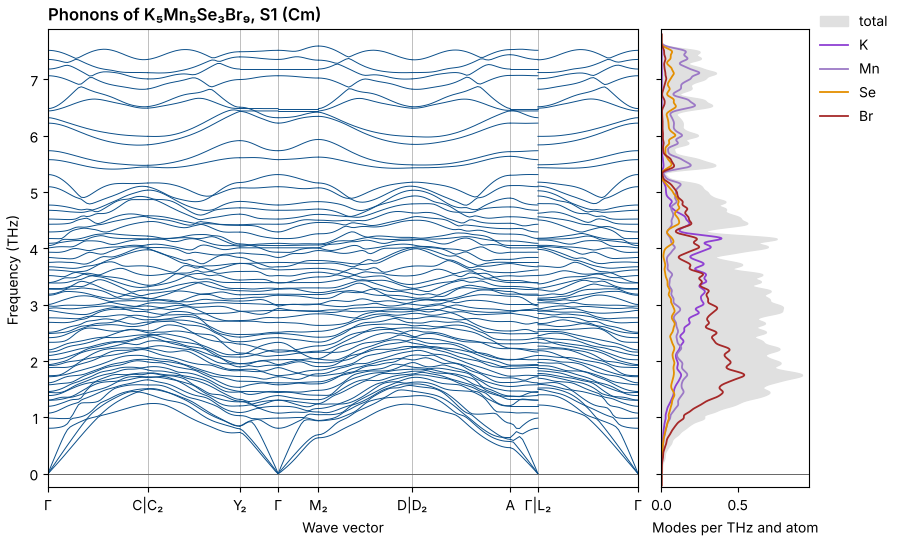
The phonon dispersion of S1, the lowest state, and its density of states by element, from finite displacements in a supercell of 352 atoms in the learned potential, with no splitting of longitudinal and transverse optical modes at Γ. No branch is imaginary. The top tenth of the frequency range, which ends near 7.6 THz, is 67% Mn and 23% Se by kinetic energy, and the lowest 15% of the modes are 55% Br and 20% Mn.

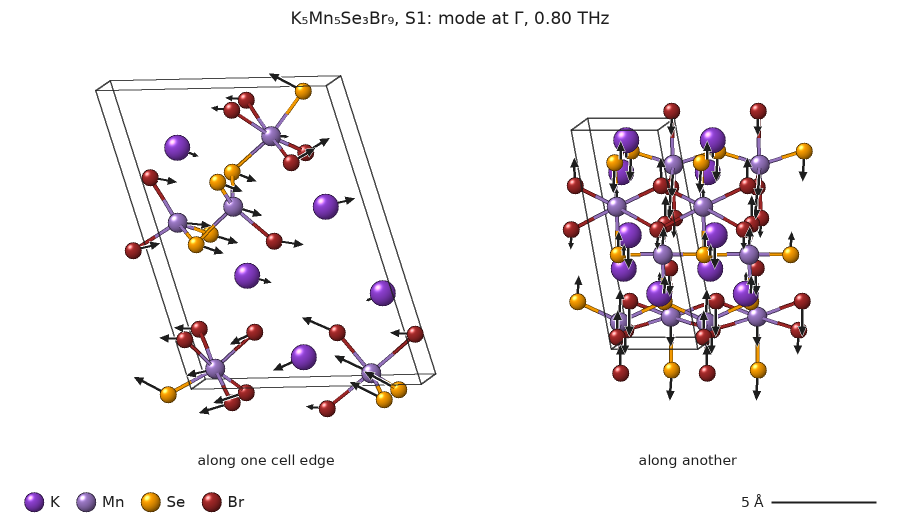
The lowest optical mode at Γ, in S1: 0.80 THz (27 cm⁻¹). By kinetic energy it is 52% Br, 21% Se and 21% Mn. The arrows give the atoms' displacements, much enlarged and seen along two edges of the cell. Those under 15% of the largest are left out.

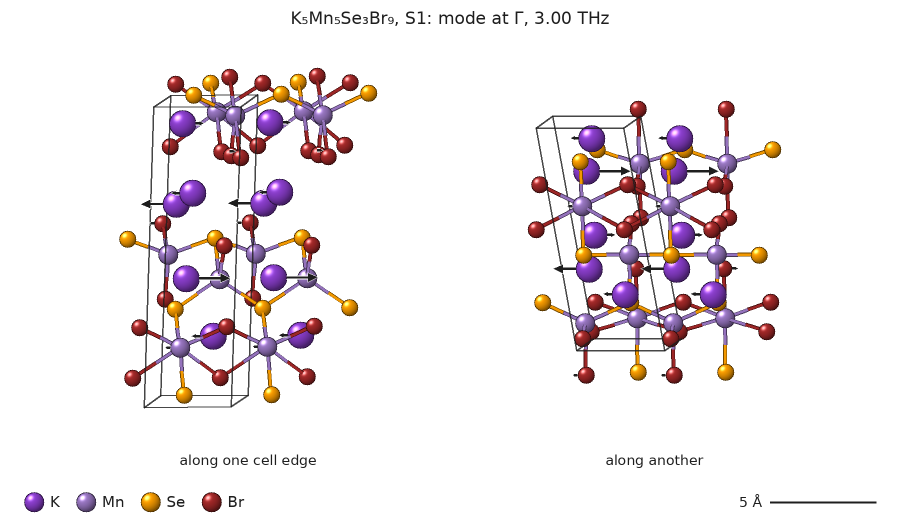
The mode at Γ in which K carries most of the motion, in S1: 3.00 THz (100 cm⁻¹). By kinetic energy it is 88% K. The arrows give the atoms' displacements, much enlarged and seen along two edges of the cell. Those under 15% of the largest are left out.

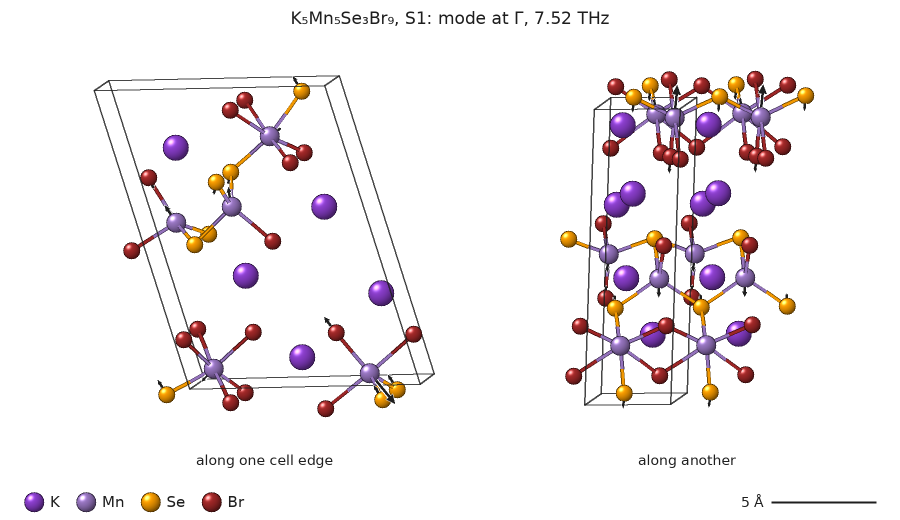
The highest mode at Γ, in S1: 7.52 THz (251 cm⁻¹). By kinetic energy it is 73% Mn, 15% Br and 10% Se. The arrows give the atoms' displacements, much enlarged and seen along two edges of the cell. Those under 15% of the largest are left out.

## S2, at +0.6 meV/atom

Harmonic phonons, in a supercell of 66 atoms: the mean frequency is 3.45 THz and the highest 7.45 THz.
At Γ, in THz: 0.00 0.00 0.00 0.74 0.80 0.96 1.15 1.18 1.28 1.44 1.45 1.49 1.61 1.67 1.76 1.81 1.87 1.90 1.97 2.02 2.15 2.22 2.23 2.29 2.38 2.49 2.62 2.75 2.84 2.93 2.99 3.05 3.10 3.15 3.34 3.41 3.49 3.55 3.63 3.71 3.75 3.82 3.92 3.98 4.03 4.12 4.30 4.32 4.33 4.47 4.58 4.74 4.92 4.99 5.23 5.58 5.72 5.80 5.93 6.01 6.39 6.48 6.59 7.01 7.37 7.45
At the few wave vectors tested for instability, no mode lies below 0.3i THz.
The zero-point energy is 21.4 meV/atom. The vibrational free energy is -55.8 meV/atom at 300 K and -426.1 at 900 K, with entropies of 5.25 and 8.51 k per atom.

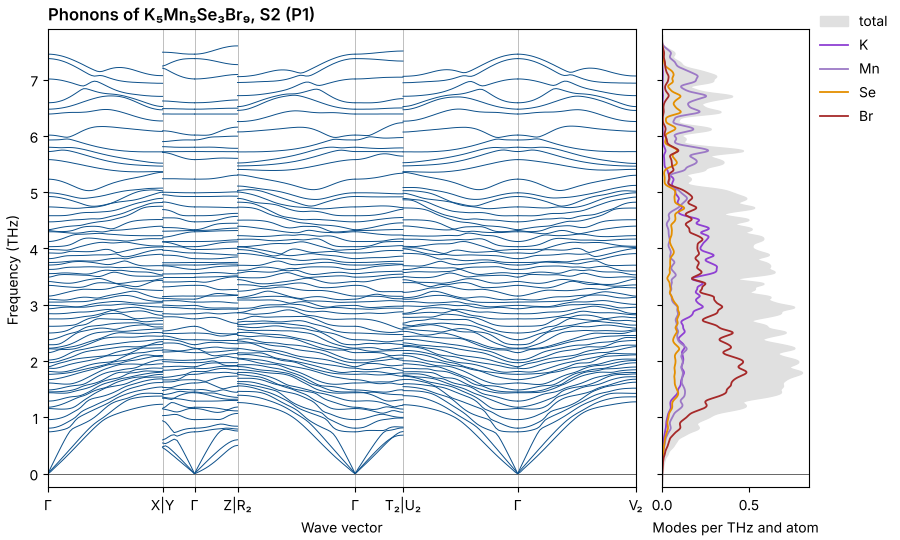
The phonon dispersion of S2, at +0.6 meV/atom, and its density of states by element, from finite displacements in a supercell of 352 atoms in the learned potential, with no splitting of longitudinal and transverse optical modes at Γ. No branch is imaginary. The top tenth of the frequency range, which ends near 7.6 THz, is 67% Mn and 19% Se by kinetic energy, and the lowest 15% of the modes are 54% Br and 21% Mn.

## S3, at +1.0 meV/atom

Harmonic phonons, in a supercell of 88 atoms: the mean frequency is 3.46 THz and the highest 7.18 THz.
At the few wave vectors tested for instability, no mode lies below 0.3i THz.
The zero-point energy is 21.5 meV/atom. The vibrational free energy is -54.5 meV/atom at 300 K and -422.3 at 900 K, with entropies of 5.20 and 8.46 k per atom.

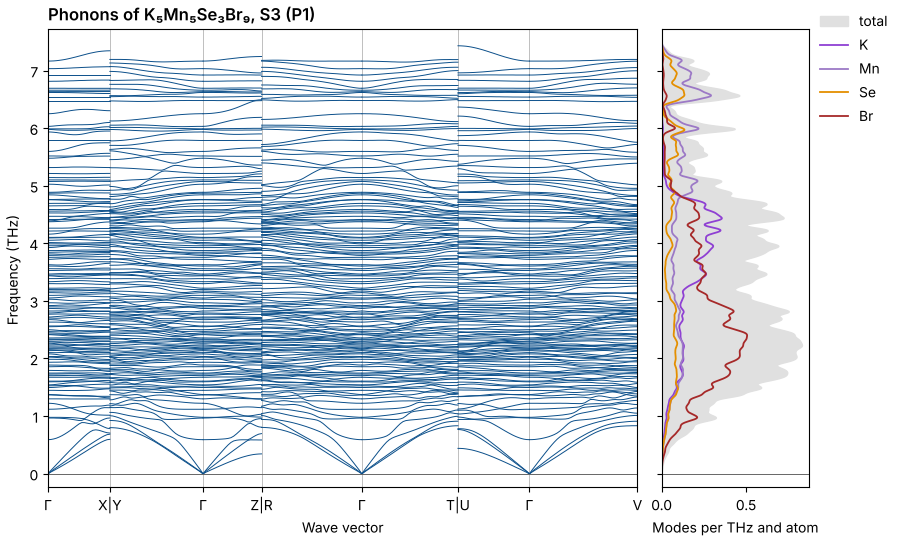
The phonon dispersion of S3, at +1.0 meV/atom, and its density of states by element, from finite displacements in a supercell of 352 atoms in the learned potential, with no splitting of longitudinal and transverse optical modes at Γ. No branch is imaginary. The top tenth of the frequency range, which ends near 7.4 THz, is 63% Mn and 31% Se by kinetic energy, and the lowest 15% of the modes are 54% Br, 16% Mn and 15% Se.
